# Permittivity and Born charges: LiScAlPbBr9, polymorph F1

The nominal charges in LiScAlPbBr9 are Li +1, Sc +3, Al +3, Pb +2 and Br -1.

The state of this polymorph that was run is F1-1.

## The electrons' response

A steady field polarises the electrons while the nuclei stay where they are. Density-functional perturbation theory gives that response, local fields included, here in r²SCAN in our DFT code, starting from a mesh of 3×3×2 k-points. The cell is the one that was relaxed for the vibrations, in r²SCAN+rVV10, and the axes are its Cartesian ones. The gap in this run is 3.48 eV.

It printed the following, with the sites numbered from 0 in the order Li1, Li2, Al1, Al2, Sc1, Sc2, Br1, Br2, Br3, Br4, Br5, Br6, Br7, Br8, Br9, Br10, Br11, Br12, Br13, Br14, Br15, Br16, Br17, Br18, Pb1, Pb2.

```
  ε∞ (high-frequency dielectric tensor):
        3.688078     0.012104     0.004250
        0.012104     3.447774    -0.157431
        0.004250    -0.157431     3.491457
  Born effective charges Z* (e; rows j = field, columns β = displacement):
    site 0:
         1.27947    0.03990    0.13262
        -0.00538    1.13936   -0.14737
         0.08975   -0.23495    1.25874
    site 1:
         1.42964    0.06614    0.02975
        -0.01499    0.74302   -0.29117
         0.01071   -0.25960    1.06203
    site 2:
         1.90699    0.04274   -0.16806
        -0.01022    2.67662   -0.57437
        -0.25860   -0.21605    2.78370
    site 3:
         2.22767   -0.06968   -0.27064
        -0.22136    2.47279   -0.49826
        -0.15713    0.03393    2.66220
    site 4:
         3.85166    0.18665    0.22899
         0.14667    2.66772   -0.49648
         0.11579   -0.57895    3.02990
    site 5:
         3.81381    0.18486    0.25483
         0.09415    2.65621   -0.47642
         0.08459   -0.54904    2.97794
    site 6:
        -0.68341   -0.28284   -0.16146
        -0.21456   -1.18917    0.55889
        -0.26107    0.50302   -1.15599
    site 7:
        -1.74073    0.29806   -0.58153
         0.30425   -0.63426   -0.18211
        -0.18602   -0.20564   -1.40790
    site 8:
        -1.72394    0.27986   -0.65607
         0.30236   -0.58229   -0.11364
        -0.26113   -0.12330   -1.32258
    site 9:
        -1.62496    0.07234    0.32838
        -0.06817   -1.08482    0.39658
         0.32100    0.24288   -0.89766
    site 10:
        -0.99477   -0.16145   -0.07511
        -0.21749   -0.95205    0.40763
        -0.11229    0.40950   -1.38236
    site 11:
        -0.69748    0.08291    0.38004
         0.11762   -0.73397    0.12080
         0.50527    0.06181   -1.33936
    site 12:
        -0.48757    0.15446    0.00936
         0.23141   -1.59724   -0.14007
         0.07879   -0.26444   -1.16040
    site 13:
        -1.74550    0.32150   -0.23388
         0.25999   -0.64751    0.01325
        -0.27204    0.14456   -1.13250
    site 14:
        -0.88280   -0.21192   -0.18887
        -0.35978   -1.11915    0.38167
        -0.13755    0.44331   -0.90073
    site 15:
        -1.67660   -0.35568    0.72547
        -0.10193   -1.29756    0.08509
         0.43501    0.18427   -0.66732
    site 16:
        -1.66187   -0.38999    0.70691
        -0.13143   -1.28070    0.05777
         0.44104    0.16147   -0.67557
    site 17:
        -1.10234   -0.10545   -0.20582
        -0.18460   -1.08843    0.35939
        -0.25126    0.36879   -0.74838
    site 18:
        -1.73329    0.32094   -0.17081
         0.28354   -0.67760    0.05220
        -0.24380    0.15582   -1.15980
    site 19:
        -0.70070    0.09070   -0.13608
         0.20753   -1.61087   -0.23143
        -0.18888   -0.45481   -0.86733
    site 20:
        -1.10106   -0.02477    0.41662
        -0.01114   -0.50861   -0.05096
         0.53114   -0.16529   -1.10456
    site 21:
        -1.01415   -0.18454   -0.05302
        -0.23793   -0.98666    0.41030
        -0.08380    0.41659   -1.36090
    site 22:
        -1.62246    0.11191    0.30450
        -0.02153   -1.08922    0.38165
         0.31183    0.24200   -0.92317
    site 23:
        -0.69703   -0.26556   -0.11850
        -0.20595   -1.20495    0.60020
        -0.21143    0.51505   -1.20314
    site 24:
         3.67875   -0.15332   -0.22817
        -0.00419    2.95898   -0.39818
        -0.07154   -0.50225    2.90532
    site 25:
         3.70266   -0.04776   -0.26945
         0.06311    2.97034   -0.22496
        -0.22837   -0.32867    2.72980
  Z* charge neutrality: 1.629e-1 e pre-enforcement
  solved inside a basis spanned on kpoints, on 6×6×4 k-points, taken by the longest dipole's decay: ε∞ is read to err by 2.9e-2, Z* by 1.1e-1 e
```

From the change between its meshes, our DFT code puts the error of ε∞ at 0.029 and that of the charges at 0.11 e.

The principal values of the electronic permittivity ε∞ are 3.310, 3.628 and 3.689, with a mean of 3.542. Their square roots, 1.819, 1.905 and 1.921, are the refractive indices well below the gap and above the vibrations.

## Born charges

A Born charge Z*(αβ) is the dipole along α that appears for each Å that the atom moves along β, which is also the force along β in a field along α. The charges have to sum to zero over the cell. Our DFT code's raw ones missed that by 0.16 e, which it took off itself. The printed tensors come to the following in e, for one atom of each site:

| Site | Atoms | Mean | Principal values of the symmetric part |
| --- | --- | --- | --- |
| Li1 | 1 | 1.226 | 0.98 1.26 1.44 |
| Li2 | 1 | 1.078 | 0.58 1.22 1.43 |
| Al1 | 1 | 2.456 | 1.85 2.36 3.15 |
| Al2 | 1 | 2.454 | 2.02 2.50 2.84 |
| Sc1 | 1 | 3.183 | 2.25 3.41 3.89 |
| Sc2 | 1 | 3.149 | 2.25 3.35 3.85 |
| Br1 | 1 | -1.010 | -1.70 -0.99 -0.34 |
| Br2 | 1 | -1.261 | -2.01 -1.31 -0.47 |
| Br3 | 1 | -1.210 | -2.05 -1.14 -0.45 |
| Br4 | 1 | -1.202 | -1.77 -1.25 -0.59 |
| Br5 | 1 | -1.110 | -1.63 -1.11 -0.59 |
| Br6 | 1 | -0.924 | -1.57 -0.79 -0.42 |
| Br7 | 1 | -1.082 | -1.71 -1.08 -0.45 |
| Br8 | 1 | -1.175 | -1.91 -1.04 -0.57 |
| Br9 | 1 | -0.968 | -1.47 -1.04 -0.39 |
| Br10 | 1 | -1.214 | -2.04 -1.20 -0.40 |
| Br11 | 1 | -1.206 | -2.03 -1.17 -0.41 |
| Br12 | 1 | -0.980 | -1.32 -1.21 -0.41 |
| Br13 | 1 | -1.190 | -1.88 -1.09 -0.59 |
| Br14 | 1 | -1.060 | -1.75 -0.92 -0.51 |
| Br15 | 1 | -0.905 | -1.58 -0.68 -0.46 |
| Br16 | 1 | -1.121 | -1.63 -1.12 -0.61 |
| Br17 | 1 | -1.212 | -1.75 -1.28 -0.61 |
| Br18 | 1 | -1.035 | -1.76 -0.95 -0.39 |
| Pb1 | 1 | 3.181 | 2.46 3.38 3.71 |
| Pb2 | 1 | 3.134 | 2.51 3.12 3.77 |

The mean Born charges are +1.15 on Li (nominally +1), +2.45 on Al (nominally +3), +3.17 on Sc (nominally +3), -1.10 on Br (nominally -1) and +3.16 on Pb (nominally +2). A Born charge differs from the ion's own charge because electrons shift along the bonds as their lengths change. The nominal charges are only those assumed for the formula, and needn't be the ions' own.

## The lattice's part

In a slow field the ions move too, along the modes that were calculated for the vibrations at Γ. A mode with the mass-weighted eigenvector e has the dipole p(α) = Σ Z*(αβ) e(β)/√m, summed over the atoms, and adds 4π(e²/4πε₀) p(α) p(β)/(V ω²) to the permittivity, where e²/4πε₀ = 14.400 eV Å.

For the mode that adds most, at 244 cm⁻¹ (A), |p|² is 0.92368 e²/amu, ω² is 0.21875 eV/Å²/amu and V is 802.31 Å³. So it adds 4π × 14.400 × 0.92368/(802.31 × 0.21875) = 0.952 to the trace, or 0.317 to the mean. All the real modes that carry a dipole follow.

| cm⁻¹ | Symmetry | Dipole p (e/√amu) | Δε xx | yy | zz | yz | xz | xy | Mean |
| --- | --- | --- | --- | --- | --- | --- | --- | --- | --- |
| 21.2 | A | 0.0051 0.0199 0.0151 | 0.003 | 0.054 | 0.031 | 0.041 | 0.010 | 0.014 | 0.029 |
| 22.6 | A | 0.0051 0.0253 0.0089 | 0.003 | 0.077 | 0.009 | 0.027 | 0.005 | 0.016 | 0.030 |
| 25.7 | A | -0.0181 -0.0116 -0.0215 | 0.031 | 0.013 | 0.043 | 0.023 | 0.036 | 0.020 | 0.029 |
| 27.9 | A | 0.0015 -0.0304 0.0084 | 0.000 | 0.073 | 0.006 | -0.020 | 0.001 | -0.004 | 0.026 |
| 29.6 | A | -0.0282 -0.0112 -0.0454 | 0.056 | 0.009 | 0.144 | 0.036 | 0.090 | 0.022 | 0.070 |
| 33.6 | A | -0.0251 -0.0306 -0.0167 | 0.034 | 0.051 | 0.015 | 0.028 | 0.023 | 0.042 | 0.033 |
| 36.0 | A | -0.0120 -0.0107 0.0075 | 0.007 | 0.005 | 0.003 | -0.004 | -0.004 | 0.006 | 0.005 |
| 38.7 | A | 0.0082 -0.0222 -0.0441 | 0.003 | 0.020 | 0.080 | 0.040 | -0.015 | -0.007 | 0.034 |
| 43.3 | A | -0.0186 0.0837 0.0160 | 0.011 | 0.229 | 0.008 | 0.044 | -0.010 | -0.051 | 0.083 |
| 45.6 | A | -0.0198 0.0572 -0.0033 | 0.012 | 0.097 | 0.000 | -0.005 | 0.002 | -0.033 | 0.036 |
| 48.0 | A | -0.0263 -0.0095 -0.0860 | 0.018 | 0.002 | 0.197 | 0.022 | 0.060 | 0.007 | 0.073 |
| 49.0 | A | -0.0008 -0.0090 0.0275 | 0.000 | 0.002 | 0.019 | -0.006 | -0.001 | 0.000 | 0.007 |
| 50.0 | A | -0.0316 0.0162 -0.0373 | 0.024 | 0.006 | 0.034 | -0.015 | 0.029 | -0.013 | 0.022 |
| 52.7 | A | -0.1438 -0.1168 -0.0008 | 0.457 | 0.301 | 0.000 | 0.002 | 0.002 | 0.371 | 0.253 |
| 57.7 | A | -0.1090 0.1104 -0.1489 | 0.219 | 0.225 | 0.409 | -0.303 | 0.299 | -0.222 | 0.284 |
| 60.4 | A | 0.0519 -0.0535 0.0356 | 0.045 | 0.048 | 0.021 | -0.032 | 0.031 | -0.047 | 0.038 |
| 63.7 | A | 0.0030 0.0024 -0.0387 | 0.000 | 0.000 | 0.023 | -0.001 | -0.002 | 0.000 | 0.008 |
| 66.3 | A | -0.1430 -0.0090 0.0026 | 0.285 | 0.001 | 0.000 | 0.000 | -0.005 | 0.018 | 0.096 |
| 67.1 | A | 0.2031 0.0340 -0.1168 | 0.562 | 0.016 | 0.186 | -0.054 | -0.323 | 0.094 | 0.254 |
| 68.7 | A | 0.0859 -0.0137 0.0364 | 0.096 | 0.002 | 0.017 | -0.007 | 0.041 | -0.015 | 0.039 |
| 70.3 | A | 0.1402 -0.0733 0.0058 | 0.244 | 0.067 | 0.000 | -0.005 | 0.010 | -0.127 | 0.104 |
| 72.9 | A | 0.0152 -0.0097 -0.0058 | 0.003 | 0.001 | 0.000 | 0.001 | -0.001 | -0.002 | 0.001 |
| 74.1 | A | -0.0831 -0.0234 0.1446 | 0.077 | 0.006 | 0.233 | -0.038 | -0.134 | 0.022 | 0.106 |
| 75.0 | A | -0.0144 0.0112 0.0064 | 0.002 | 0.001 | 0.000 | 0.001 | -0.001 | -0.002 | 0.001 |
| 77.2 | A | 0.1075 -0.0069 0.0372 | 0.119 | 0.000 | 0.014 | -0.003 | 0.041 | -0.008 | 0.045 |
| 78.6 | A | 0.0479 -0.0199 0.0531 | 0.023 | 0.004 | 0.028 | -0.010 | 0.025 | -0.009 | 0.018 |
| 79.3 | A | 0.0306 -0.0027 0.0235 | 0.009 | 0.000 | 0.005 | -0.001 | 0.007 | -0.001 | 0.005 |
| 85.6 | A | 0.1202 0.0823 0.0063 | 0.121 | 0.057 | 0.000 | 0.004 | 0.006 | 0.083 | 0.059 |
| 89.4 | A | -0.0689 -0.1696 0.1227 | 0.036 | 0.221 | 0.116 | -0.160 | -0.065 | 0.090 | 0.124 |
| 96.7 | A | 0.0116 0.0013 0.0121 | 0.001 | 0.000 | 0.001 | 0.000 | 0.001 | 0.000 | 0.001 |
| 97.9 | A | 0.0998 -0.0938 0.0725 | 0.064 | 0.056 | 0.034 | -0.044 | 0.046 | -0.060 | 0.051 |
| 99.4 | A | 0.0014 0.0423 0.0091 | 0.000 | 0.011 | 0.001 | 0.002 | 0.000 | 0.000 | 0.004 |
| 100.5 | A | 0.0166 -0.0876 0.1407 | 0.002 | 0.047 | 0.120 | -0.075 | 0.014 | -0.009 | 0.056 |
| 102.0 | A | -0.0443 0.0948 0.0670 | 0.012 | 0.053 | 0.026 | 0.037 | -0.017 | -0.025 | 0.030 |
| 103.9 | A | -0.0220 0.0624 -0.0889 | 0.003 | 0.022 | 0.045 | -0.032 | 0.011 | -0.008 | 0.023 |
| 105.0 | A | 0.0226 -0.0280 0.0058 | 0.003 | 0.004 | 0.000 | -0.001 | 0.001 | -0.004 | 0.002 |
| 105.6 | A | -0.0112 0.0577 -0.0253 | 0.001 | 0.018 | 0.004 | -0.008 | 0.002 | -0.004 | 0.008 |
| 108.4 | A | 0.0014 -0.1201 0.1611 | 0.000 | 0.075 | 0.135 | -0.101 | 0.001 | -0.001 | 0.070 |
| 109.6 | A | -0.1160 -0.0239 0.0199 | 0.069 | 0.003 | 0.002 | -0.002 | -0.012 | 0.014 | 0.025 |
| 111.4 | A | -0.4314 -0.0032 0.0683 | 0.920 | 0.000 | 0.023 | -0.001 | -0.146 | 0.007 | 0.314 |
| 113.4 | A | -0.0367 0.0116 -0.0309 | 0.006 | 0.001 | 0.005 | -0.002 | 0.005 | -0.002 | 0.004 |
| 114.8 | A | 0.0489 0.0817 0.0230 | 0.011 | 0.031 | 0.002 | 0.009 | 0.005 | 0.019 | 0.015 |
| 117.5 | A | -0.0786 -0.1504 0.1271 | 0.027 | 0.101 | 0.072 | -0.085 | -0.044 | 0.053 | 0.067 |
| 119.4 | A | -0.0048 0.0140 -0.0300 | 0.000 | 0.001 | 0.004 | -0.002 | 0.001 | 0.000 | 0.002 |
| 121.3 | A | 0.0956 -0.0452 0.1630 | 0.038 | 0.009 | 0.111 | -0.031 | 0.065 | -0.018 | 0.052 |
| 122.3 | A | 0.0416 -0.0285 0.0593 | 0.007 | 0.003 | 0.014 | -0.007 | 0.010 | -0.005 | 0.008 |
| 126.9 | A | 0.0031 0.0513 -0.0957 | 0.000 | 0.010 | 0.035 | -0.019 | -0.001 | 0.001 | 0.015 |
| 129.2 | A | 0.0851 0.0627 -0.0133 | 0.027 | 0.014 | 0.001 | -0.003 | -0.004 | 0.020 | 0.014 |
| 131.4 | A | 0.0277 0.0386 -0.1339 | 0.003 | 0.005 | 0.064 | -0.018 | -0.013 | 0.004 | 0.024 |
| 134.4 | A | 0.2008 0.0011 -0.0343 | 0.137 | 0.000 | 0.004 | 0.000 | -0.023 | 0.001 | 0.047 |
| 136.5 | A | -0.1311 0.0312 0.0732 | 0.057 | 0.003 | 0.018 | 0.008 | -0.032 | -0.013 | 0.026 |
| 137.0 | A | -0.0098 0.0209 0.0169 | 0.000 | 0.001 | 0.001 | 0.001 | -0.001 | -0.001 | 0.001 |
| 141.3 | A | -0.0587 -0.0242 0.0713 | 0.011 | 0.002 | 0.016 | -0.005 | -0.013 | 0.004 | 0.009 |
| 162.3 | A | -0.3126 -0.0402 0.0447 | 0.227 | 0.004 | 0.005 | -0.004 | -0.032 | 0.029 | 0.079 |
| 165.4 | A | 0.0835 0.0267 -0.0436 | 0.016 | 0.002 | 0.004 | -0.003 | -0.008 | 0.005 | 0.007 |
| 170.4 | A | -0.2398 -0.0960 0.1156 | 0.121 | 0.019 | 0.028 | -0.023 | -0.059 | 0.049 | 0.056 |
| 189.5 | A | -0.3709 -0.0622 -0.3869 | 0.235 | 0.007 | 0.256 | 0.041 | 0.245 | 0.039 | 0.166 |
| 198.5 | A | 0.5559 0.0455 -0.0390 | 0.481 | 0.003 | 0.002 | -0.003 | -0.034 | 0.039 | 0.162 |
| 207.8 | A | 0.0228 0.0095 -0.0153 | 0.001 | 0.000 | 0.000 | 0.000 | 0.000 | 0.000 | 0.000 |
| 208.1 | A | 0.0149 0.0027 0.0669 | 0.000 | 0.000 | 0.006 | 0.000 | 0.001 | 0.000 | 0.002 |
| 227.4 | A | 0.4862 0.0915 -0.1714 | 0.280 | 0.010 | 0.035 | -0.019 | -0.099 | 0.053 | 0.108 |
| 231.3 | A | -0.1637 -0.0132 0.0507 | 0.031 | 0.000 | 0.003 | -0.001 | -0.010 | 0.002 | 0.011 |
| 238.6 | A | 0.4473 0.0376 -0.2782 | 0.216 | 0.002 | 0.083 | -0.011 | -0.134 | 0.018 | 0.100 |
| 241.2 | A | -0.1573 -0.1000 0.1966 | 0.026 | 0.011 | 0.041 | -0.021 | -0.033 | 0.017 | 0.026 |
| 243.9 | A | -0.3265 0.6730 -0.6035 | 0.110 | 0.467 | 0.375 | -0.419 | 0.203 | -0.227 | 0.317 |
| 263.1 | A | -0.1041 0.0582 -0.2102 | 0.010 | 0.003 | 0.039 | -0.011 | 0.019 | -0.005 | 0.017 |
| 275.5 | A | 0.0375 0.0764 0.0322 | 0.001 | 0.005 | 0.001 | 0.002 | 0.001 | 0.002 | 0.002 |
| 281.0 | A | -0.2257 -0.4242 -0.2459 | 0.040 | 0.140 | 0.047 | 0.081 | 0.043 | 0.074 | 0.075 |
| 304.6 | A | -0.0185 -0.0759 -0.5129 | 0.000 | 0.004 | 0.174 | 0.026 | 0.006 | 0.001 | 0.059 |
| 376.8 | A | 0.2616 -0.0950 -0.0825 | 0.030 | 0.004 | 0.003 | 0.003 | -0.009 | -0.011 | 0.012 |
| 385.5 | A | -0.0367 -0.7249 -0.0581 | 0.001 | 0.217 | 0.001 | 0.017 | 0.001 | 0.011 | 0.073 |
| 398.5 | A | 0.3756 -0.0624 0.2972 | 0.054 | 0.002 | 0.034 | -0.007 | 0.043 | -0.009 | 0.030 |
| 408.1 | A | -0.0379 -0.2313 0.4069 | 0.001 | 0.020 | 0.061 | -0.035 | -0.006 | 0.003 | 0.027 |
| 413.0 | A | 0.3086 -0.1111 -0.3869 | 0.034 | 0.004 | 0.054 | 0.015 | -0.043 | -0.012 | 0.031 |
| 421.2 | A | -0.1480 -0.1687 0.2365 | 0.008 | 0.010 | 0.019 | -0.014 | -0.012 | 0.009 | 0.012 |

With ε∞, the static permittivity is:

```
 9.508   0.336   0.104
 0.336   6.438  -1.315
 0.104  -1.315   7.144
```

Its principal values are 5.40, 8.14 and 9.55, with a mean of 7.70, of which the lattice gives 54%. It is the value at fixed cell shape, harmonic and at 0 K.

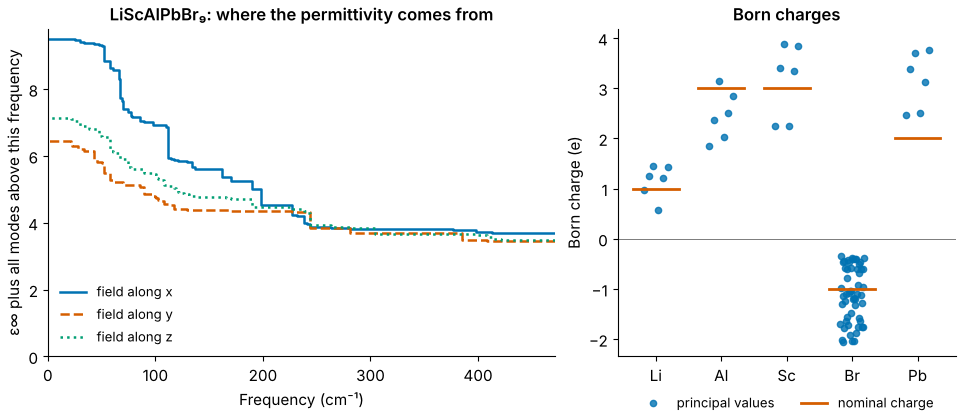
Left: the diagonal entries of the permittivity of polymorph F1 of LiScAlPbBr9, as ε∞ plus what each real polar mode adds, summed from the highest mode down, so that they reach the static values at zero frequency. Right: the three principal values of the Born charge of each site, by element.

## Longitudinal modes

A long longitudinal wave of polarisation carries its own field, which stiffens it. For a wave along the unit vector q, the dynamical matrix gains 4π(e²/4πε₀) (q·p)(q·p)′/(V q·ε∞·q) between any two polar modes. The table has the polar modes' frequencies in cm⁻¹, in order, without that field and for waves along each axis. A row needn't be one mode throughout, since the field mixes them.

| No field | q along x | q along y | q along z |
| --- | --- | --- | --- |
| 21.2 | 21.2 | 21.3 | 21.3 |
| 22.6 | 22.6 | 22.7 | 22.6 |
| 25.7 | 25.7 | 25.7 | 25.7 |
| 27.9 | 27.9 | 28.1 | 27.9 |
| 29.6 | 29.7 | 29.6 | 29.9 |
| 33.6 | 33.6 | 33.7 | 33.6 |
| 36.0 | 36.1 | 36.1 | 36.1 |
| 38.7 | 38.7 | 38.7 | 38.9 |
| 43.3 | 43.4 | 43.9 | 43.4 |
| 45.6 | 45.7 | 46.0 | 45.6 |
| 48.0 | 48.0 | 48.0 | 48.5 |
| 49.0 | 49.0 | 49.0 | 49.1 |
| 50.0 | 50.1 | 50.0 | 50.2 |
| 52.7 | 53.6 | 53.8 | 52.7 |
| 57.7 | 58.2 | 58.9 | 59.2 |
| 60.4 | 60.5 | 60.9 | 60.6 |
| 63.7 | 63.7 | 63.7 | 63.8 |
| 66.3 | 66.5 | 66.3 | 66.3 |
| 67.1 | 68.3 | 67.2 | 68.0 |
| 68.7 | 69.3 | 68.7 | 68.8 |
| 70.3 | 72.2 | 70.8 | 70.3 |
| 72.9 | 72.9 | 72.9 | 72.9 |
| 74.1 | 74.7 | 74.2 | 75.0 |
| 75.0 | 75.1 | 75.0 | 75.6 |
| 77.2 | 77.9 | 77.2 | 77.3 |
| 78.6 | 78.9 | 78.7 | 78.9 |
| 79.3 | 79.5 | 79.3 | 79.4 |
| 85.6 | 86.4 | 85.9 | 85.6 |
| 89.4 | 89.7 | 91.2 | 90.2 |
| 96.7 | 96.8 | 96.7 | 96.8 |
| 97.9 | 98.2 | 98.3 | 98.1 |
| 99.4 | 99.4 | 99.5 | 99.4 |
| 100.5 | 100.5 | 100.9 | 101.2 |
| 102.0 | 102.0 | 102.6 | 102.3 |
| 103.9 | 103.9 | 104.2 | 104.4 |
| 105.0 | 105.0 | 105.0 | 105.0 |
| 105.6 | 105.6 | 105.8 | 105.6 |
| 108.4 | 108.4 | 109.4 | 109.5 |
| 109.6 | 109.7 | 109.8 | 109.8 |
| 111.4 | 113.4 | 111.4 | 111.8 |
| 113.4 | 114.7 | 113.5 | 113.5 |
| 114.8 | 116.9 | 115.1 | 114.8 |
| 117.5 | 119.2 | 119.2 | 118.1 |
| 119.4 | 119.5 | 119.5 | 119.5 |
| 121.3 | 122.0 | 121.5 | 122.1 |
| 122.3 | 122.9 | 122.4 | 123.3 |
| 126.9 | 126.9 | 127.1 | 127.5 |
| 129.2 | 129.5 | 129.5 | 129.2 |
| 131.4 | 131.5 | 131.6 | 132.6 |
| 134.4 | 135.5 | 134.4 | 134.5 |
| 136.5 | 137.0 | 136.6 | 136.9 |
| 137.0 | 138.2 | 137.0 | 137.1 |
| 141.3 | 141.5 | 141.3 | 141.6 |
| 162.3 | 164.4 | 162.4 | 162.4 |
| 165.4 | 165.8 | 165.5 | 165.5 |
| 170.4 | 172.4 | 170.8 | 170.9 |
| 189.5 | 191.6 | 189.7 | 194.2 |
| 198.5 | 207.7 | 198.6 | 198.6 |
| 207.8 | 208.1 | 207.8 | 207.8 |
| 208.1 | 208.7 | 208.1 | 208.3 |
| 227.4 | 230.5 | 227.6 | 227.9 |
| 231.3 | 233.1 | 231.3 | 231.4 |
| 238.6 | 240.8 | 238.6 | 239.2 |
| 241.2 | 242.5 | 241.2 | 241.4 |
| 243.9 | 260.7 | 256.3 | 255.9 |
| 263.1 | 266.4 | 263.3 | 265.9 |
| 275.5 | 275.6 | 275.6 | 275.5 |
| 281.0 | 285.5 | 288.5 | 283.3 |
| 304.6 | 304.7 | 304.9 | 314.9 |
| 376.8 | 378.4 | 376.9 | 376.9 |
| 385.5 | 385.5 | 396.9 | 385.5 |
| 398.5 | 401.8 | 399.1 | 399.8 |
| 408.1 | 408.1 | 410.3 | 410.0 |
| 413.0 | 415.9 | 413.8 | 417.8 |
| 421.2 | 422.2 | 422.6 | 425.4 |

The Lyddane–Sachs–Teller relation checks the bookkeeping: the product of the squared frequencies with the field, over that without it, has to equal ε(0)/ε∞ along q. Along x the product is 2.578, and 9.508/3.688 = 2.578. Along y the product is 1.867, and 6.438/3.448 = 1.867. Along z the product is 2.046, and 7.144/3.491 = 2.046.

Over all directions the highest polar vibration reaches 428 cm⁻¹, against 421 without the field.

## Error bars

The response was calculated again on the same structure in HSE06, from a mesh of 2×2×1, to see how much rests on the functional. That run printed:

```
  ε∞ (high-frequency dielectric tensor):
        3.533015     0.001673    -0.010417
        0.001673     3.336786    -0.154468
       -0.010417    -0.154468     3.385434
  Born effective charges Z* (e; rows j = field, columns β = displacement):
    site 0:
         1.29817    0.03745    0.13809
        -0.00939    1.15734   -0.15296
         0.09115   -0.24227    1.25227
    site 1:
         1.42554    0.05004    0.02550
        -0.02143    0.77236   -0.29184
         0.00808   -0.25985    1.09955
    site 2:
         1.92253    0.04119   -0.15897
        -0.01050    2.66705   -0.56303
        -0.23797   -0.21882    2.75821
    site 3:
         2.24289   -0.07434   -0.26533
        -0.22057    2.46280   -0.48525
        -0.13858    0.02444    2.64249
    site 4:
         3.82450    0.17237    0.21744
         0.14188    2.64974   -0.48634
         0.11464   -0.56105    3.02085
    site 5:
         3.79340    0.17285    0.24508
         0.09508    2.64248   -0.46894
         0.08492   -0.53314    2.98031
    site 6:
        -0.68366   -0.28049   -0.16821
        -0.22300   -1.19469    0.54396
        -0.25654    0.50004   -1.14860
    site 7:
        -1.75851    0.30802   -0.55152
         0.31685   -0.63983   -0.17246
        -0.17995   -0.20506   -1.40170
    site 8:
        -1.74369    0.29047   -0.62509
         0.31570   -0.59123   -0.10453
        -0.25385   -0.12404   -1.32120
    site 9:
        -1.59296    0.05851    0.32985
        -0.07832   -1.09916    0.40102
         0.32213    0.25215   -0.91517
    site 10:
        -0.99575   -0.16023   -0.07723
        -0.20936   -0.94367    0.39297
        -0.10905    0.39279   -1.36904
    site 11:
        -0.69856    0.08482    0.38113
         0.11755   -0.73919    0.12684
         0.49433    0.06533   -1.31822
    site 12:
        -0.48884    0.15807    0.01425
         0.22792   -1.59545   -0.14360
         0.07927   -0.25579   -1.15299
    site 13:
        -1.71940    0.31054   -0.24389
         0.24830   -0.65762    0.01598
        -0.28399    0.13944   -1.16955
    site 14:
        -0.88727   -0.21746   -0.18718
        -0.35238   -1.11701    0.37816
        -0.14283    0.43354   -0.89530
    site 15:
        -1.67906   -0.31733    0.71909
        -0.07788   -1.29057    0.06872
         0.44256    0.17297   -0.68079
    site 16:
        -1.66493   -0.35133    0.70286
        -0.10871   -1.27516    0.04371
         0.44968    0.15157   -0.69162
    site 17:
        -1.10858   -0.10571   -0.20600
        -0.17633   -1.08990    0.35710
        -0.25645    0.36495   -0.74421
    site 18:
        -1.70722    0.30915   -0.18197
         0.27129   -0.68751    0.05637
        -0.25226    0.15081   -1.19265
    site 19:
        -0.70587    0.09408   -0.13716
         0.20222   -1.60727   -0.23810
        -0.19255   -0.44287   -0.86147
    site 20:
        -1.11197   -0.02966    0.41545
        -0.01644   -0.51145   -0.05084
         0.52147   -0.15866   -1.08888
    site 21:
        -1.01348   -0.18152   -0.05669
        -0.22864   -0.97443    0.39386
        -0.08182    0.40025   -1.35112
    site 22:
        -1.59060    0.09766    0.30473
        -0.03291   -1.10135    0.38450
         0.31260    0.24878   -0.94086
    site 23:
        -0.69507   -0.26257   -0.12299
        -0.21405   -1.20883    0.58280
        -0.20802    0.51242   -1.19562
    site 24:
         3.65662   -0.15335   -0.23477
        -0.01231    2.98105   -0.38142
        -0.08616   -0.48949    2.92722
    site 25:
         3.68174   -0.05121   -0.27649
         0.05542    2.99150   -0.20667
        -0.24080   -0.31842    2.75808
  Z* charge neutrality: 1.608e-5 e pre-enforcement
```

Its mean ε∞ is 3.4184, and its Born charges differ from the first run's by at most 0.039 e. Our DFT code warns that this run's mesh is coarse for a field.

The mean of ε∞ is 3.54 ± 0.03. Worked out again, it changes by 0.029 with ε∞ raised by the program's estimate of its error. With the field's response in HSE06 instead it is 3.42, which the error bar leaves out.

The mean static permittivity is 7.70 ± 0.25. Worked out again, it changes by 0.005 with every frequency raised by 0.02%, as the tests moved the first frozen mode, with its noise added in quadrature; by 0.241 with the Born charges raised by the program's estimate of their error; by 0.029 with ε∞ raised by the program's estimate of its error. In quadrature those give 0.242. With the field's response in HSE06 instead it is 7.57, which the error bar leaves out.

The error bars are numerical, and rounded up. They leave out the functional's own error, which is usually the larger, and all effects of temperature.

```
Our DFT code, r²SCAN, ε∞ and the Born charges: 26 atoms (P1 at rest), 3×3×2 k-points, 500 eV, 135 s on one NVIDIA H100 GPU
Our DFT code, HSE06, ε∞ and the Born charges: 26 atoms (P1 at rest), 2×2×1 k-points, 500 eV, 14.7 min on 12 CPU threads (AMD EPYC 7R13 Processor)
```

## Limits

The static value is harmonic, at 0 K and fixed cell shape, and leaves out any conduction by ions or electrons.
